# Bound pairs of defects: Cs2SrRhCl7, polymorph S1

The nominal charges in Cs2SrRhCl7 are Cs +1, Sr +2, Rh +3 and Cl -1.

Defects of opposite charge attract, and two antisites that undo each other can sit side by side. So the cheapest neutral exchanges or pairs of vacancies were put in one cell and relaxed, the first on its chosen site and the second on the nearest site of its kind. A vacancy near its own interstitial wasn't tried. Such a pair may heal, but where it doesn't it can be much cheaper than the two apart. Such a cell is neutral, but its dipole still meets its images. That is taken away as for two point charges, of the size that the two have when apart, in the static permittivity, and half of it joins the error bar, taken at their nominal charges if those are larger.

The supercell of 66 atoms, the settings of VASP's r²SCAN+rVV10, the formation energy and the crystal's chemical potentials are those of the native point defects. There the perfect cell's energy was −902.5131 eV, and HSE06's band edges gave E_v = −0.342 eV and a gap of 3.37 eV.

## The Cs-on-Sr antisite with the Sr-on-Cs antisite

The two sites are 4.61 Å apart in the perfect crystal. VASP printed this energy after each step of the relaxation, in eV, and then these last iterations.

```
   1 F= -.89925652E+03 E0= -.89925652E+03  d E =-.105730E-28
   1 F= -.90061887E+03 E0= -.90061887E+03  d E =-.900619E+03
   2 F= -.90125638E+03 E0= -.90125638E+03  d E =-.901256E+03
   3 F= -.90140909E+03 E0= -.90140909E+03  d E =-.901409E+03
   4 F= -.90147048E+03 E0= -.90147048E+03  d E =-.901470E+03
   5 F= -.90151564E+03 E0= -.90151564E+03  d E =-.901516E+03
   6 F= -.90156223E+03 E0= -.90156223E+03  d E =-.901562E+03
   7 F= -.90158409E+03 E0= -.90158409E+03  d E =-.901584E+03
   8 F= -.90159517E+03 E0= -.90159517E+03  d E =-.901595E+03
   9 F= -.90160137E+03 E0= -.90160137E+03  d E =-.901601E+03
  10 F= -.90160550E+03 E0= -.90160550E+03  d E =-.901606E+03
  11 F= -.90160707E+03 E0= -.90160707E+03  d E =-.901607E+03
   1 F= -.90160794E+03 E0= -.90160794E+03  d E =-.168976E-18
   1 F= -.90140434E+03 E0= -.90140434E+03  d E =-.819760E-55
   1 F= -.90160828E+03 E0= -.90160828E+03  d E =-.109360E-20

       N       E                     dE             d eps       ncg     rms          rms(c)
...
DAV:  15    -0.901639552312E+03    0.46784E-01   -0.19834E-01   584   0.114E+00    0.114E+00
DAV:  16    -0.901627958712E+03    0.11594E-01   -0.41662E-02   600   0.529E-01    0.902E-01
DAV:  17    -0.901613084909E+03    0.14874E-01   -0.16580E-02   776   0.607E-01    0.500E-01
DAV:  18    -0.901607230973E+03    0.58539E-02   -0.22966E-02   688   0.577E-01    0.366E-01
DAV:  19    -0.901608224001E+03   -0.99303E-03   -0.18590E-02   552   0.267E-01    0.315E-01
DAV:  20    -0.901608282365E+03   -0.58364E-04   -0.12286E-03   528   0.690E-02
   1 F= -.90160828E+03 E0= -.90160828E+03  d E =-.109360E-20

  free  energy   TOTEN  =      -901.60828236 eV
  energy  without entropy=     -901.60828236  energy(sigma->0) =     -901.60828236
```

With the other k-point the same atoms gave this.

```
   1 F= -.90155379E+03 E0= -.90155379E+03  d E =-.105148E-24
```

Among the native defects, the two relaxed states gave these values.

| State | E_defect − E_perfect (eV) | Far atoms' constant (V) | E_corr (eV) | E_f against the pure elements, at E_F = 0 (eV) |
|---|---|---|---|---|
| Cs-on-Sr antisite at −1 | −5.042 | −0.028 | 0.096 | 5.13 |
| Sr-on-Cs antisite at +1 | 6.140 | −0.009 | 0.134 | −3.80 |

The pair's cell lies −901.6083 − (−902.5131) = 0.905 eV from the perfect one, and its largest force ended at 0.036 eV/Å. The relaxation and the second sampling of k took 27 min of wall time on 16 CPU cores. Far apart the two are cheapest at charges −1 and +1, where they cost (−5.042) + (0.096) + (6.140) + (0.134) = 1.328 eV, counting each one's difference and its correction. Two such point charges attract by 0.166 eV among their images and by 0.196 eV alone, so −0.030 eV is added to the pair's cell. Their binding energy is 1.328 − (0.875) = 0.45 ± 0.15 eV, where a positive value means that they attract. The error bar covers the k-points, the corrections and the three relaxations, and leaves out strain between images and the functional. An exchange adds and removes nothing, so the pair costs 0.87 eV under any conditions.

## The Cl vacancy with the Cs vacancy

The two sites are 3.81 Å apart in the perfect crystal. VASP printed this energy after each step of the relaxation, in eV, and then these last iterations.

```
   1 F= -.86535170E+03 E0= -.86535170E+03  d E =-.940388E-33
   1 F= -.86578795E+03 E0= -.86578795E+03  d E =-.865788E+03
   2 F= -.86589315E+03 E0= -.86589315E+03  d E =-.865893E+03
   3 F= -.86594661E+03 E0= -.86594661E+03  d E =-.865947E+03
   4 F= -.86597401E+03 E0= -.86597401E+03  d E =-.865974E+03
   5 F= -.86599565E+03 E0= -.86599565E+03  d E =-.865996E+03
   6 F= -.86600865E+03 E0= -.86600865E+03  d E =-.866009E+03
   7 F= -.86602108E+03 E0= -.86602108E+03  d E =-.866021E+03
   8 F= -.86602713E+03 E0= -.86602713E+03  d E =-.866027E+03
   9 F= -.86603266E+03 E0= -.86603266E+03  d E =-.866033E+03
  10 F= -.86603823E+03 E0= -.86603823E+03  d E =-.866038E+03
  11 F= -.86603961E+03 E0= -.86603961E+03  d E =-.866040E+03
  12 F= -.86604197E+03 E0= -.86604197E+03  d E =-.866042E+03
   1 F= -.86604251E+03 E0= -.86604251E+03  d E =-.590678E-40

       N       E                     dE             d eps       ncg     rms          rms(c)
...
DAV:   4    -0.866044848940E+03    0.16597E-02   -0.92799E-02   552   0.748E-01    0.591E-01
DAV:   5    -0.866044458197E+03    0.39074E-03   -0.13613E-02   584   0.276E-01    0.417E-01
DAV:   6    -0.866043216565E+03    0.12416E-02   -0.17830E-03   552   0.134E-01    0.196E-01
DAV:   7    -0.866042476839E+03    0.73973E-03   -0.20483E-03   584   0.143E-01    0.124E-01
DAV:   8    -0.866042470203E+03    0.66361E-05   -0.16338E-03   592   0.929E-02    0.988E-02
DAV:   9    -0.866042513531E+03   -0.43329E-04   -0.48332E-04   440   0.398E-02
   1 F= -.86604251E+03 E0= -.86604251E+03  d E =-.590678E-40

  free  energy   TOTEN  =      -866.04251353 eV
  energy  without entropy=     -866.04251353  energy(sigma->0) =     -866.04251353
```

With the other k-point the same atoms gave this.

```
   1 F= -.86597656E+03 E0= -.86597656E+03  d E =-.732254E-27
```

Among the native defects, the two relaxed states gave these values.

| State | E_defect − E_perfect (eV) | Far atoms' constant (V) | E_corr (eV) | E_f against the pure elements, at E_F = 0 (eV) |
|---|---|---|---|---|
| Cl vacancy at +1 | 6.380 | 0.082 | 0.043 | 0.13 |
| Cs vacancy at −1 | 30.045 | 0.145 | 0.270 | 6.10 |

The pair's cell lies −866.0425 − (−902.5131) = 36.471 eV from the perfect one, and its largest force ended at 0.024 eV/Å. The relaxation and the second sampling of k took 17 min of wall time on 16 CPU cores. Far apart the two are cheapest at charges +1 and −1, where they cost (6.380) + (0.043) + (30.045) + (0.270) = 36.736 eV, counting each one's difference and its correction. Two such point charges attract by 0.429 eV among their images and by 0.417 eV alone, so +0.012 eV is added to the pair's cell. Their binding energy is 36.736 − (36.483) = 0.25 ± 0.08 eV, where a positive value means that they attract. The error bar covers the k-points, the corrections and the three relaxations, and leaves out strain between images and the functional. With the removed atoms returned to their reservoirs, the pair costs 1.37 eV when Cl-rich and 1.55 eV when Cl-poor.

## The Rh-on-Sr antisite with the Sr-on-Rh antisite

The two sites are 3.79 Å apart in the perfect crystal. VASP printed this energy after each step of the relaxation, in eV, and then these last iterations.

```
   1 F= -.88972859E+03 E0= -.88972358E+03  d E =-.100100E-01
   1 F= -.89536923E+03 E0= -.89536650E+03  d E =-.895369E+03
   2 F= -.89758526E+03 E0= -.89758526E+03  d E =-.897585E+03
   3 F= -.89870111E+03 E0= -.89870111E+03  d E =-.898701E+03
   4 F= -.89904865E+03 E0= -.89904865E+03  d E =-.899049E+03
   5 F= -.89901667E+03 E0= -.89901667E+03  d E =-.899017E+03
   6 F= -.89931028E+03 E0= -.89931028E+03  d E =-.899310E+03
   7 F= -.89928719E+03 E0= -.89928719E+03  d E =-.899287E+03
   8 F= -.89941470E+03 E0= -.89941470E+03  d E =-.899415E+03
   9 F= -.89948780E+03 E0= -.89948780E+03  d E =-.899488E+03
  10 F= -.89951190E+03 E0= -.89951190E+03  d E =-.899512E+03
  11 F= -.89960552E+03 E0= -.89960552E+03  d E =-.899606E+03
  12 F= -.89975614E+03 E0= -.89975614E+03  d E =-.899756E+03
  13 F= -.89965332E+03 E0= -.89965332E+03  d E =-.899653E+03
  14 F= -.89982371E+03 E0= -.89982371E+03  d E =-.899824E+03
  15 F= -.89987132E+03 E0= -.89987132E+03  d E =-.899871E+03
  16 F= -.89989100E+03 E0= -.89989100E+03  d E =-.899891E+03
  17 F= -.89991012E+03 E0= -.89991012E+03  d E =-.899910E+03
  18 F= -.89992658E+03 E0= -.89992658E+03  d E =-.899927E+03
  19 F= -.89994189E+03 E0= -.89994189E+03  d E =-.899942E+03
  20 F= -.89995065E+03 E0= -.89995065E+03  d E =-.899951E+03
  21 F= -.89996572E+03 E0= -.89996572E+03  d E =-.899966E+03
  22 F= -.89997706E+03 E0= -.89997706E+03  d E =-.899977E+03
  23 F= -.89998749E+03 E0= -.89998749E+03  d E =-.899987E+03
  24 F= -.89999297E+03 E0= -.89999297E+03  d E =-.899993E+03
  25 F= -.89999766E+03 E0= -.89999766E+03  d E =-.899998E+03
  26 F= -.89999515E+03 E0= -.89999515E+03  d E =-.899995E+03
  27 F= -.90000240E+03 E0= -.90000240E+03  d E =-.900002E+03
  28 F= -.90000062E+03 E0= -.90000062E+03  d E =-.900001E+03
  29 F= -.90000521E+03 E0= -.90000521E+03  d E =-.900005E+03
  30 F= -.89998873E+03 E0= -.89998873E+03  d E =-.899989E+03
  31 F= -.90000623E+03 E0= -.90000623E+03  d E =-.900006E+03
  32 F= -.90000666E+03 E0= -.90000666E+03  d E =-.900007E+03
   1 F= -.90000685E+03 E0= -.90000685E+03  d E =-.854163E-43

       N       E                     dE             d eps       ncg     rms          rms(c)
DAV:   1    -0.900006846725E+03   -0.90001E+03   -0.45016E-04   408   0.382E-02    0.196E-02
DAV:   2    -0.900006847699E+03   -0.97329E-06   -0.39808E-05   296   0.135E-02    0.164E-02
DAV:   3    -0.900006848277E+03   -0.57853E-06   -0.16920E-05   296   0.748E-03    0.151E-02
DAV:   4    -0.900006848597E+03   -0.31971E-06   -0.10421E-05   296   0.608E-03
   1 F= -.90000685E+03 E0= -.90000685E+03  d E =-.854163E-43

  free  energy   TOTEN  =      -900.00684860 eV
  energy  without entropy=     -900.00684860  energy(sigma->0) =     -900.00684860
```

With the other k-point the same atoms gave this.

```
   1 F= -.89997576E+03 E0= -.89997576E+03  d E =-.420315E-46
```

Among the native defects, the two relaxed states gave these values.

| State | E_defect − E_perfect (eV) | Far atoms' constant (V) | E_corr (eV) | E_f against the pure elements, at E_F = 0 (eV) |
|---|---|---|---|---|
| Rh-on-Sr antisite at +1 | −2.987 | 0.027 | 0.098 | 5.93 |
| Sr-on-Rh antisite at −1 | 5.960 | 0.030 | 0.155 | −2.70 |

The pair's cell lies −900.0068 − (−902.5131) = 2.506 eV from the perfect one, and its largest force ended at 0.027 eV/Å. The relaxation and the second sampling of k took 99 min of wall time on 16 CPU cores. Far apart the two are cheapest at charges +1 and −1, where they cost (−2.987) + (0.098) + (5.960) + (0.155) = 3.226 eV, counting each one's difference and its correction. Two such point charges attract by 0.413 eV among their images and by 0.414 eV alone, so −0.002 eV is added to the pair's cell. Their binding energy is 3.226 − (2.504) = 0.72 ± 0.18 eV, where a positive value means that they attract. The error bar covers the k-points, the corrections and the three relaxations, and leaves out strain between images and the functional. An exchange adds and removes nothing, so the pair costs 2.50 eV under any conditions.

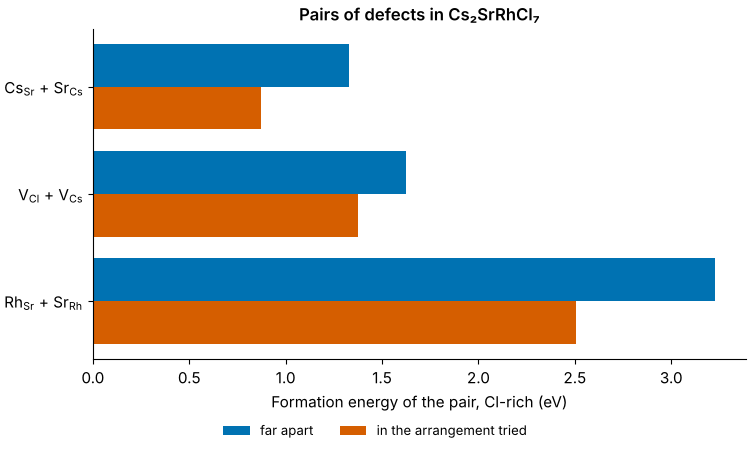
Each neutral pair's formation energy with its two defects far apart, and with the second on the nearest site of its kind to the first one's chosen site, which needn't be the closest pair in the crystal. The difference is their binding energy. A subscript is the site. The condition matters only to a pair of vacancies.

One arrangement of each pair was tried: the first defect on its chosen site, and the second on the nearest to that, which needn't be its own best. Another may bind more strongly.
